# The electronic properties of each polymorph of Ca5Mg4H14S2

The nominal charges in Ca5Mg4H14S2 are Ca +2, Mg +2, H -1 and S -2. A search with a learned interatomic potential found its low states, of which a few were chosen to stand for the rest. The states were relaxed in DFT (VASP 6.6.1, r²SCAN+rVV10, PAW, a cutoff of 600 eV, no spin-orbit coupling and no U), keeping their symmetry. They were picked by the potential's energies, as the lowest states of the close polymorphs and of some unlike ones, with samples of the orderings, so some low states are left out. The relaxations used a coarser k-mesh than the final energies and bands. A structure is given by its space group, its conventional cell in Å and degrees, and one atom of each site, with its Wyckoff position and fractional coordinates. Wave vectors and meshes refer to the primitive cell that was calculated, which isn't always the one printed. An atom's neighbours are those within 1.2 times the distance of its nearest, with each distance scaled by the two atoms' covalent radii, and any within the sum of those radii.

The states, with their space group (at a looser tolerance than in the listed structures), their energy in meV per atom above the lowest in DFT and in the learned potential, their volume in Å³/atom, and their r²SCAN+rVV10 gap in eV:
F1-1 (one ordering of polymorph F1), P1: 0.0, 0.0, 12.19, 3.14 (4.60 in the hybrid)
F3-1 (one ordering of polymorph F3), P1: +5.1, +6.6, 12.02, 3.41 (4.88 in the hybrid)
F3-5 (an ordering of polymorph F3), P1: +5.6, +7.6, 11.93, 3.59 (5.06 in the hybrid)
F1-5 (an ordering of polymorph F1), P1: +7.7, +8.4, 12.27, 3.27 (4.74 in the hybrid)
F3-15 (an ordering of polymorph F3), P1: +9.8, +12.0, 11.94, 3.45 (4.91 in the hybrid)
F3-53 (an ordering of polymorph F3), P1: +14.2, +16.2, 11.99, 3.37 (4.83 in the hybrid)
S173 (an ordered state), P-1: +16.8, +14.3, 12.64, 2.79 (4.24 in the hybrid)
S152 (an ordered state), P1: +18.2, +13.3, 13.72, 2.39 (3.81 in the hybrid)
S638 (an ordered state), Cm: +29.6, +29.2, 12.69, 3.07 (4.50 in the hybrid)
F1-SQS (a special quasirandom structure of polymorph F1), P1: +40.4, +39.5, 12.48, 3.23 (4.71 in the hybrid)
The hybrid's share of exact exchange is 1/ε∞. For S152, S173, S638, F1-5, F3-1, F3-15, F3-5 and F3-53 it was taken from another low structure's ε∞. Any other ordering takes its framework's.

The polymorphs in DFT, with the static energy of the lowest state calculated for each, in meV per atom above the lowest of all and then against the competing mixture:
F1: 0.0, +26.7
F3: +5.1, +31.8
S173: +16.8, +43.5
S152: +18.2, +44.9
S638: +29.6, +56.3
Of the potential's leading polymorphs, F2, F2-2 and F2-3 have no DFT result.
In static DFT Ca5Mg4H14S2 lies 26.7 meV/atom above CaS, MgH2 and Ca19Mg8H54, which are DFT's lowest mixture of the solids that the potential put in a mixture at any temperature. With the potential's free energies shifted by DFT, the lowest polymorph with DFT and its free energy above the products in meV per atom are F1 at +25.3 at 100 K, F1 at +24.3 at 300 K, F1 at +23.4 at 450 K, F1 at +27.2 at 600 K and F1 at +93.9 at 900 K. On that basis, at 100, 300 and 450 K Ca5Mg4H14S2 is unstable, and would split into Ca19Mg8H54, CaS and MgH2; at 600 and 900 K it is unstable, and would split into CaH2, CaS, Mg and H2 gas.

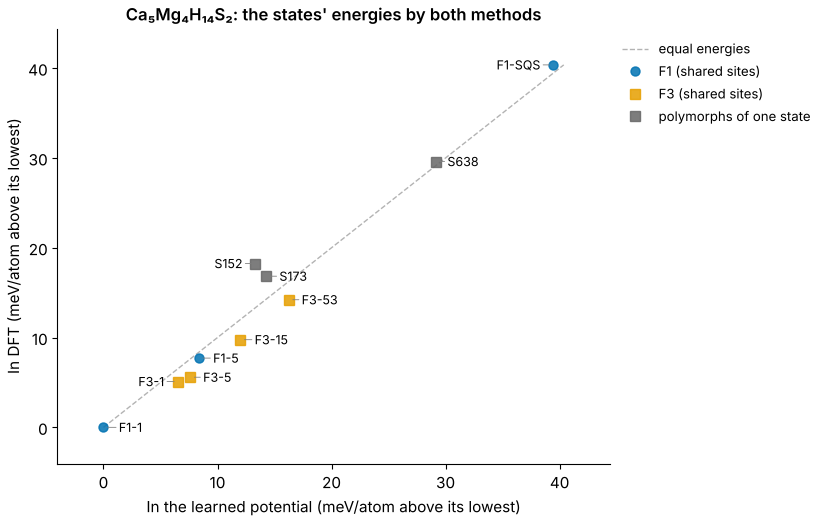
The static energies of the 10 states relaxed in r²SCAN+rVV10 against the learned potential's, by polymorph. Both put F1-1 lowest. After a common shift the two differ by 2.2 meV/atom, as a root mean square.

## Each polymorph's properties

Each polymorph has its own properties, averaged over its own orderings and no others. An ordering's share is the potential's, for all the orderings that it stands for, times the Boltzmann factor of what DFT changes in the energy of its cell. Where one ordering's DFT energy is rough, its polymorph keeps the potential's shares, and DFT moves no weight. An error of 1 meV per atom in a large cell is several kT, so DFT's shares can fall on one ordering by chance, and the average under the potential's own shares follows in brackets. The spread is that over the orderings. The polymorphs' properties are for static structures, with no thermal expansion and no shift of the gap by vibrations.

Polymorph F1 at 100 K: F1-1 100%. That is 1.0 effective orderings, and the weights are the potential's.
volume: 12.19 Å³/atom
r²SCAN+rVV10 gap: 3.138 eV
r²SCAN+rVV10 direct gap: 3.173 eV
gap in the hybrid: 4.598 eV
mean inverse hole mass: 0.64 per electron mass
mean inverse electron mass: 0.64 per electron mass
framework's ε∞: 4.35

Polymorph F1 at 200 K: F1-1 100%. That is 1.0 effective orderings, and the weights are the potential's.
volume: 12.19 Å³/atom
r²SCAN+rVV10 gap: 3.138 eV, spread 0.000 (3.138)
r²SCAN+rVV10 direct gap: 3.173 eV, spread 0.000 (3.173)
gap in the hybrid: 4.598 eV, spread 0.000 (4.598)
mean inverse hole mass: 0.64 per electron mass, spread 0.00 (0.64)
mean inverse electron mass: 0.64 per electron mass, spread 0.00 (0.64)
framework's ε∞: 4.35

Polymorph F1 at 300 K: F1-1 100%. That is 1.0 effective orderings, and the weights are the potential's.
volume: 12.19 Å³/atom, spread 0.00 (12.19)
r²SCAN+rVV10 gap: 3.138 eV, spread 0.001 (3.138)
r²SCAN+rVV10 direct gap: 3.173 eV, spread 0.002 (3.173)
gap in the hybrid: 4.598 eV, spread 0.001 (4.598)
mean inverse hole mass: 0.64 per electron mass, spread 0.00 (0.64)
mean inverse electron mass: 0.64 per electron mass, spread 0.00 (0.64)
framework's ε∞: 4.35

Polymorph F1 at 450 K: F1-1 100%. That is 1.0 effective orderings, and DFT moved 0.1% of the weight.
volume: 12.19 Å³/atom, spread 0.00 (12.19)
r²SCAN+rVV10 gap: 3.138 eV, spread 0.006 (3.138)
r²SCAN+rVV10 direct gap: 3.174 eV, spread 0.013 (3.174)
gap in the hybrid: 4.598 eV, spread 0.006 (4.598)
mean inverse hole mass: 0.64 per electron mass, spread 0.01 (0.64)
mean inverse electron mass: 0.64 per electron mass, spread 0.01 (0.64)
framework's ε∞: 4.35

Polymorph F1 at 600 K: F1-1 99%, F1-5 1.2%. That is 1.0 effective orderings, and DFT moved 0.6% of the weight.
volume: 12.19 Å³/atom, spread 0.01 (12.19)
r²SCAN+rVV10 gap: 3.139 eV, spread 0.015 (3.139)
r²SCAN+rVV10 direct gap: 3.177 eV, spread 0.034 (3.175)
gap in the hybrid: 4.599 eV, spread 0.016 (4.598)
mean inverse hole mass: 0.63 per electron mass, spread 0.03 (0.64)
mean inverse electron mass: 0.64 per electron mass, spread 0.01 (0.64)
framework's ε∞: 4.35

Polymorph F1 at 750 K: F1-1 96%, F1-5 4.2%. That is 1.1 effective orderings, and DFT moved 1.6% of the weight.
volume: 12.19 Å³/atom, spread 0.02 (12.19)
r²SCAN+rVV10 gap: 3.143 eV, spread 0.027 (3.141)
r²SCAN+rVV10 direct gap: 3.186 eV, spread 0.062 (3.181)
gap in the hybrid: 4.604 eV, spread 0.029 (4.601)
mean inverse hole mass: 0.63 per electron mass, spread 0.05 (0.63)
mean inverse electron mass: 0.65 per electron mass, spread 0.03 (0.64)
framework's ε∞: 4.35

Polymorph F1 at 900 K: F1-1 90%, F1-5 10%. That is 1.2 effective orderings, and DFT moved 3.3% of the weight.
volume: 12.20 Å³/atom, spread 0.02 (12.20)
r²SCAN+rVV10 gap: 3.151 eV, spread 0.040 (3.147)
r²SCAN+rVV10 direct gap: 3.205 eV, spread 0.093 (3.195)
gap in the hybrid: 4.612 eV, spread 0.044 (4.608)
mean inverse hole mass: 0.61 per electron mass, spread 0.07 (0.62)
mean inverse electron mass: 0.65 per electron mass, spread 0.04 (0.65)
framework's ε∞: 4.35, over 90% of the weight

Polymorph F1 at 1050 K: F1-1 81%, F1-5 19%. That is 1.4 effective orderings, and DFT moved 5.0% of the weight.
volume: 12.21 Å³/atom, spread 0.03 (12.20)
r²SCAN+rVV10 gap: 3.163 eV, spread 0.052 (3.157)
r²SCAN+rVV10 direct gap: 3.232 eV, spread 0.121 (3.217)
gap in the hybrid: 4.625 eV, spread 0.057 (4.618)
mean inverse hole mass: 0.59 per electron mass, spread 0.10 (0.60)
mean inverse electron mass: 0.67 per electron mass, spread 0.05 (0.66)
framework's ε∞: 4.35, over 81% of the weight

Polymorph F1 at 1200 K: F1-1 70%, F1-5 30%. That is 1.7 effective orderings, and DFT moved 6.2% of the weight.
volume: 12.21 Å³/atom, spread 0.03 (12.21)
r²SCAN+rVV10 gap: 3.178 eV, spread 0.061 (3.170)
r²SCAN+rVV10 direct gap: 3.266 eV, spread 0.141 (3.247)
gap in the hybrid: 4.641 eV, spread 0.067 (4.632)
mean inverse hole mass: 0.56 per electron mass, spread 0.11 (0.58)
mean inverse electron mass: 0.68 per electron mass, spread 0.06 (0.67)
framework's ε∞: 4.35, over 70% of the weight

Polymorph F1 at 1500 K: F1-5 53%, F1-1 47%. That is 2.0 effective orderings, and DFT moved 6.3% of the weight.
volume: 12.23 Å³/atom, spread 0.04 (12.23)
r²SCAN+rVV10 gap: 3.208 eV, spread 0.067 (3.200)
r²SCAN+rVV10 direct gap: 3.335 eV, spread 0.153 (3.316)
gap in the hybrid: 4.674 eV, spread 0.073 (4.665)
mean inverse hole mass: 0.51 per electron mass, spread 0.12 (0.52)
mean inverse electron mass: 0.71 per electron mass, spread 0.07 (0.70)
framework's ε∞: 4.35, over 47% of the weight

Polymorph F1 at 1800 K: F1-5 70%, F1-1 30%. That is 1.7 effective orderings, and DFT moved 4.6% of the weight.
volume: 12.24 Å³/atom, spread 0.03 (12.24)
r²SCAN+rVV10 gap: 3.231 eV, spread 0.061 (3.225)
r²SCAN+rVV10 direct gap: 3.389 eV, spread 0.141 (3.375)
gap in the hybrid: 4.699 eV, spread 0.067 (4.693)
mean inverse hole mass: 0.46 per electron mass, spread 0.11 (0.48)
mean inverse electron mass: 0.73 per electron mass, spread 0.06 (0.73)
framework's ε∞: 4.35, over 30% of the weight

Polymorph F3 at 100 K: F3-1 84%, F3-5 16%. That is 1.4 effective orderings, and DFT moved 15% of the weight.
volume: 12.01 Å³/atom, spread 0.03 (12.02)
r²SCAN+rVV10 gap: 3.437 eV, spread 0.069 (3.408)
r²SCAN+rVV10 direct gap: 3.610 eV, spread 0.027 (3.598)
gap in the hybrid: 4.908 eV, spread 0.066 (4.880)
mean inverse hole mass: 0.58 per electron mass, spread 0.05 (0.60)
mean inverse electron mass: 0.71 per electron mass, spread 0.00 (0.71)

Polymorph F3 at 200 K: F3-1 71%, F3-5 29%. That is 1.7 effective orderings, and DFT moved 22% of the weight.
volume: 12.00 Å³/atom, spread 0.04 (12.02)
r²SCAN+rVV10 gap: 3.461 eV, spread 0.086 (3.420)
r²SCAN+rVV10 direct gap: 3.619 eV, spread 0.033 (3.603)
gap in the hybrid: 4.932 eV, spread 0.082 (4.892)
mean inverse hole mass: 0.56 per electron mass, spread 0.06 (0.59)
mean inverse electron mass: 0.72 per electron mass, spread 0.00 (0.71)

Polymorph F3 at 300 K: F3-1 64%, F3-5 36%. That is 1.9 effective orderings, and DFT moved 20% of the weight.
volume: 11.99 Å³/atom, spread 0.04 (12.01)
r²SCAN+rVV10 gap: 3.474 eV, spread 0.090 (3.436)
r²SCAN+rVV10 direct gap: 3.624 eV, spread 0.035 (3.609)
gap in the hybrid: 4.943 eV, spread 0.086 (4.908)
mean inverse hole mass: 0.56 per electron mass, spread 0.06 (0.58)
mean inverse electron mass: 0.72 per electron mass, spread 0.01 (0.71)

Polymorph F3 at 450 K: F3-1 56%, F3-5 41%, F3-15 3.3%. That is 2.1 effective orderings, and DFT moved 17% of the weight.
volume: 11.98 Å³/atom, spread 0.04 (12.00)
r²SCAN+rVV10 gap: 3.484 eV, spread 0.091 (3.455)
r²SCAN+rVV10 direct gap: 3.629 eV, spread 0.036 (3.617)
gap in the hybrid: 4.953 eV, spread 0.088 (4.926)
mean inverse hole mass: 0.55 per electron mass, spread 0.07 (0.57)
mean inverse electron mass: 0.71 per electron mass, spread 0.02 (0.71)

Polymorph F3 at 600 K: F3-1 49%, F3-5 42%, F3-15 8.3%. That is 2.3 effective orderings, and DFT moved 14% of the weight.
volume: 11.98 Å³/atom, spread 0.04 (11.99)
r²SCAN+rVV10 gap: 3.489 eV, spread 0.090 (3.468)
r²SCAN+rVV10 direct gap: 3.633 eV, spread 0.037 (3.623)
gap in the hybrid: 4.957 eV, spread 0.087 (4.937)
mean inverse hole mass: 0.54 per electron mass, spread 0.07 (0.56)
mean inverse electron mass: 0.71 per electron mass, spread 0.02 (0.71)

Polymorph F3 at 750 K: F3-1 43%, F3-5 41%, F3-15 14%, F3-53 1.1%. That is 2.6 effective orderings, and DFT moved 12% of the weight.
volume: 11.97 Å³/atom, spread 0.04 (11.98)
r²SCAN+rVV10 gap: 3.490 eV, spread 0.089 (3.475)
r²SCAN+rVV10 direct gap: 3.634 eV, spread 0.041 (3.627)
gap in the hybrid: 4.957 eV, spread 0.086 (4.943)
mean inverse hole mass: 0.53 per electron mass, spread 0.07 (0.55)
mean inverse electron mass: 0.71 per electron mass, spread 0.03 (0.71)

Polymorph F3 at 900 K: F3-5 39%, F3-1 38%, F3-15 20%, F3-53 2.9%. That is 3.0 effective orderings, and DFT moved 10% of the weight.
volume: 11.97 Å³/atom, spread 0.04 (11.98)
r²SCAN+rVV10 gap: 3.488 eV, spread 0.087 (3.477)
r²SCAN+rVV10 direct gap: 3.633 eV, spread 0.049 (3.627)
gap in the hybrid: 4.955 eV, spread 0.085 (4.945)
mean inverse hole mass: 0.52 per electron mass, spread 0.07 (0.54)
mean inverse electron mass: 0.70 per electron mass, spread 0.04 (0.71)

Polymorph F3 at 1050 K: F3-5 36%, F3-1 33%, F3-15 25%, F3-53 5.9%. That is 3.3 effective orderings, and DFT moved 8.2% of the weight.
volume: 11.97 Å³/atom, spread 0.04 (11.97)
r²SCAN+rVV10 gap: 3.484 eV, spread 0.086 (3.476)
r²SCAN+rVV10 direct gap: 3.629 eV, spread 0.060 (3.625)
gap in the hybrid: 4.949 eV, spread 0.085 (4.943)
mean inverse hole mass: 0.52 per electron mass, spread 0.06 (0.53)
mean inverse electron mass: 0.70 per electron mass, spread 0.04 (0.70)

Polymorph F3 at 1200 K: F3-5 33%, F3-1 29%, F3-15 28%, F3-53 10%. That is 3.5 effective orderings, and DFT moved 6.8% of the weight.
volume: 11.97 Å³/atom, spread 0.04 (11.97)
r²SCAN+rVV10 gap: 3.478 eV, spread 0.085 (3.473)
r²SCAN+rVV10 direct gap: 3.622 eV, spread 0.072 (3.619)
gap in the hybrid: 4.943 eV, spread 0.085 (4.938)
mean inverse hole mass: 0.52 per electron mass, spread 0.06 (0.53)
mean inverse electron mass: 0.70 per electron mass, spread 0.04 (0.70)

Polymorph F3 at 1500 K: F3-15 32%, F3-5 26%, F3-1 21%, F3-53 21%. That is 3.9 effective orderings, and DFT moved 4.5% of the weight.
volume: 11.97 Å³/atom, spread 0.04 (11.97)
r²SCAN+rVV10 gap: 3.463 eV, spread 0.083 (3.461)
r²SCAN+rVV10 direct gap: 3.600 eV, spread 0.094 (3.599)
gap in the hybrid: 4.927 eV, spread 0.084 (4.925)
mean inverse hole mass: 0.52 per electron mass, spread 0.06 (0.53)
mean inverse electron mass: 0.70 per electron mass, spread 0.05 (0.70)

Polymorph F3 at 1800 K: F3-53 33%, F3-15 30%, F3-5 20%, F3-1 16%. That is 3.7 effective orderings, and DFT moved 2.9% of the weight.
volume: 11.97 Å³/atom, spread 0.03 (11.97)
r²SCAN+rVV10 gap: 3.447 eV, spread 0.081 (3.446)
r²SCAN+rVV10 direct gap: 3.573 eV, spread 0.108 (3.572)
gap in the hybrid: 4.909 eV, spread 0.083 (4.908)
mean inverse hole mass: 0.53 per electron mass, spread 0.06 (0.53)
mean inverse electron mass: 0.71 per electron mass, spread 0.05 (0.71)

Polymorph S173, which is taken as one ordered structure:
volume: 12.64 Å³/atom
r²SCAN+rVV10 gap: 2.789 eV
r²SCAN+rVV10 direct gap: 3.295 eV
gap in the hybrid: 4.240 eV
mean inverse hole mass: 1.01 per electron mass
mean inverse electron mass: 1.17 per electron mass

Polymorph S152, which is taken as one ordered structure:
volume: 13.72 Å³/atom
r²SCAN+rVV10 gap: 2.391 eV
r²SCAN+rVV10 direct gap: 2.420 eV
gap in the hybrid: 3.808 eV
mean inverse hole mass: 0.67 per electron mass
mean inverse electron mass: 1.23 per electron mass

Polymorph S638, which is taken as one ordered structure:
volume: 12.69 Å³/atom
r²SCAN+rVV10 gap: 3.068 eV
r²SCAN+rVV10 direct gap: 3.492 eV
gap in the hybrid: 4.500 eV
mean inverse hole mass: 0.98 per electron mass
mean inverse electron mass: 0.90 per electron mass

The average r²SCAN+rVV10 gap of polymorph F1 at 900 K, as each ordering's share times its value:
F1-1: 0.8981 × 3.138 = 2.8180
F1-5: 0.1019 × 3.271 = 0.3333
The sum is 3.1513 over shares of 1.0000, which gives 3.151 eV.

The average r²SCAN+rVV10 gap of polymorph F3 at 300 K, as each ordering's share times its value:
F3-1: 0.6363 × 3.406 = 2.1673
F3-5: 0.3582 × 3.594 = 1.2873
F3-15: 0.0055 × 3.453 = 0.0191
The sum is 3.4737 over shares of 1.0000, which gives 3.474 eV.

The average r²SCAN+rVV10 gap of polymorph F3 at 900 K, as each ordering's share times its value:
F3-5: 0.3920 × 3.594 = 1.4088
F3-1: 0.3781 × 3.406 = 1.2878
F3-15: 0.2005 × 3.453 = 0.6923
F3-53: 0.0294 × 3.373 = 0.0992
The sum is 3.4882 over shares of 1.0000, which gives 3.488 eV.

The mean density of states of polymorph F1 at 300 K, per eV and atom, every 0.2 eV from -8 eV, with each ordering's valence top or Fermi level at 0:
0.00 0.00 0.00 0.00 0.00 0.00 0.00 0.00 0.01 0.05 0.08 0.03 0.12 0.09 0.06 0.19 0.14 0.13 0.21 0.22 0.19 0.20 0.20 0.32 0.24 0.32 0.34 0.39 0.43 0.43 0.39 0.42 0.49 0.47 0.47 0.47 0.38 0.25 0.11 0.11 0.04 0.00 0.00 0.00 0.00 0.00 0.00 0.00 0.00 0.00 0.00 0.00 0.00 0.00 0.00 0.02 0.16 0.23 0.20 0.15 0.26 0.37 0.36 0.43 0.43 0.48 0.48 0.54 0.52 0.55 0.56 0.57 0.57 0.60 0.62 0.67 0.63 0.63

The mean density of states of polymorph F1 at 900 K, per eV and atom, every 0.2 eV from -8 eV, with each ordering's valence top or Fermi level at 0:
0.00 0.00 0.00 0.00 0.00 0.00 0.00 0.00 0.01 0.05 0.08 0.03 0.12 0.10 0.07 0.18 0.14 0.14 0.22 0.21 0.19 0.20 0.20 0.31 0.24 0.31 0.34 0.39 0.43 0.43 0.40 0.42 0.48 0.47 0.47 0.47 0.38 0.25 0.12 0.11 0.05 0.00 0.00 0.00 0.00 0.00 0.00 0.00 0.00 0.00 0.00 0.00 0.00 0.00 0.00 0.02 0.15 0.23 0.21 0.16 0.25 0.37 0.37 0.43 0.43 0.48 0.48 0.54 0.52 0.55 0.56 0.57 0.56 0.60 0.62 0.66 0.63 0.63

The mean density of states of polymorph F3 at 300 K, per eV and atom, every 0.2 eV from -8 eV, with each ordering's valence top or Fermi level at 0:
0.00 0.00 0.00 0.00 0.00 0.00 0.00 0.00 0.01 0.07 0.08 0.04 0.02 0.07 0.07 0.09 0.11 0.13 0.16 0.19 0.22 0.22 0.19 0.21 0.22 0.28 0.32 0.31 0.37 0.38 0.37 0.39 0.44 0.44 0.46 0.47 0.49 0.51 0.39 0.22 0.08 0.00 0.00 0.00 0.00 0.00 0.00 0.00 0.00 0.00 0.00 0.00 0.00 0.00 0.00 0.00 0.00 0.03 0.11 0.22 0.29 0.33 0.33 0.35 0.40 0.41 0.41 0.46 0.48 0.49 0.47 0.52 0.53 0.58 0.59 0.58 0.61 0.67 0.71 0.67

The mean density of states of polymorph F3 at 900 K, per eV and atom, every 0.2 eV from -8 eV, with each ordering's valence top or Fermi level at 0:
0.00 0.00 0.00 0.00 0.00 0.00 0.00 0.00 0.01 0.06 0.08 0.03 0.02 0.07 0.07 0.09 0.12 0.13 0.16 0.18 0.22 0.22 0.19 0.22 0.22 0.28 0.32 0.31 0.36 0.37 0.37 0.39 0.43 0.43 0.47 0.48 0.50 0.51 0.39 0.23 0.09 0.00 0.00 0.00 0.00 0.00 0.00 0.00 0.00 0.00 0.00 0.00 0.00 0.00 0.00 0.00 0.00 0.02 0.11 0.23 0.29 0.31 0.33 0.35 0.39 0.41 0.41 0.45 0.48 0.50 0.48 0.51 0.54 0.57 0.58 0.58 0.61 0.66 0.69 0.66

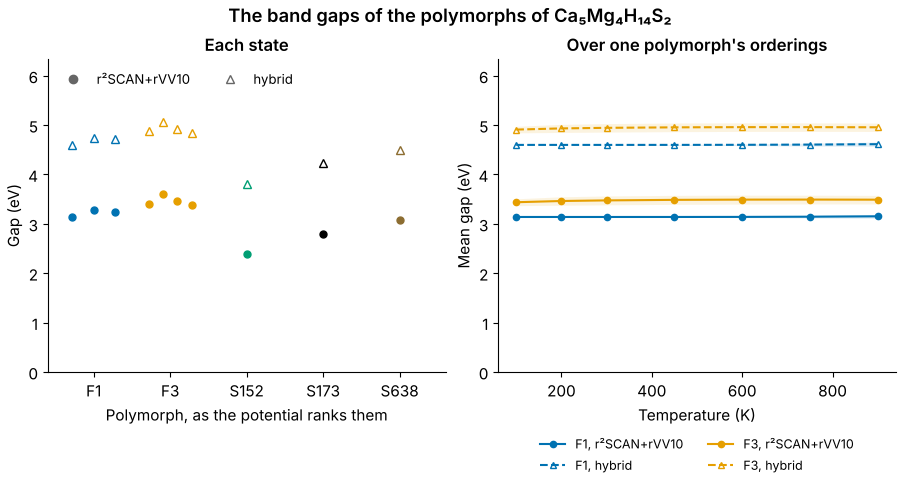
Left, the gaps of each polymorph's states that have DFT, with the hybrid's as triangles; in r²SCAN+rVV10 F1 has 3.14 to 3.27 eV, counting the cell that began quasirandom. Right, each polymorph with shared sites averaged over its own static orderings alone, with their spread shaded. In r²SCAN+rVV10 F1 has 3.14 eV at 300 K and 3.15 at 900 K; F3 has 3.47 eV at 300 K and 3.49 at 900 K.

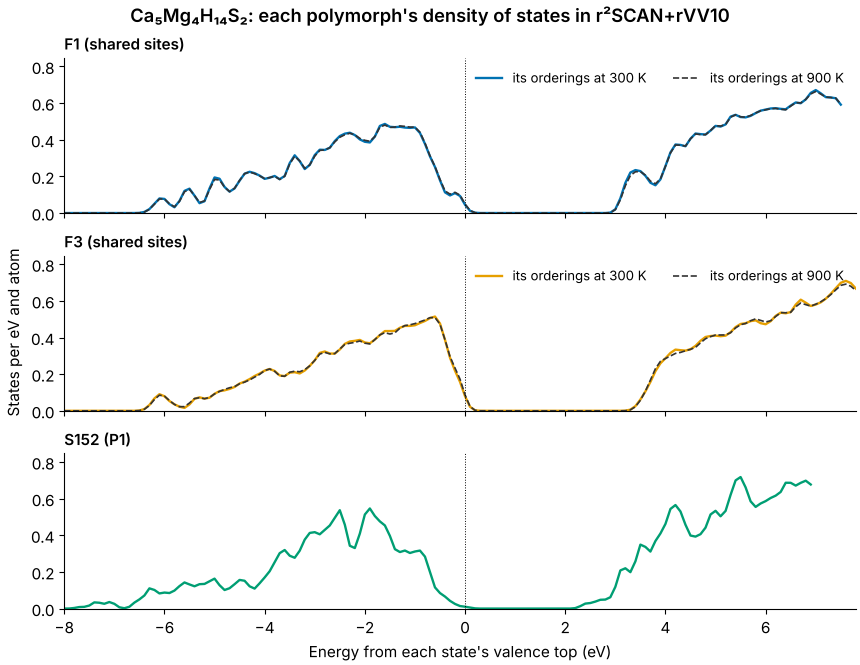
The density of states of F1, F3 and S152, the lowest 3 polymorphs in the potential at 300 K that have DFT. F1 and F3 are each averaged over its own static orderings, as weighted at 300 and 900 K. Each state's valence top is put at 0, and each is smeared by 0.1 eV.
